# Valence photoemission: Ag4B2OF8, polymorph S38

The nominal charges in Ag4B2OF8 are Ag +1, B +3, O -2 and F -1.

An X-ray ejects a valence electron from close to a nucleus, where its orbital is much as in the free atom. So the spectrum is the density of filled states, with each element's s, p, d and f parts weighted by that atomic shell's cross-section: I(E) = Σ (σ/s) × D(E), with s the share that is explained below. The weights fall at different rates as the photons harden, so two photon energies tell the orbitals apart.

The states are from r²SCAN, at a cutoff of 500 eV, on the structure that r²SCAN+rVV10 relaxed, and are repeated in LAK, a meta-GGA of another design, for an error bar. Their energies are Kohn–Sham levels, which put localised bands at too small a binding energy. Spin–orbit splitting, satellites, lifetimes and the angle of emission are left out. Spectra are broadened to 0.6 eV at half height.

A cross-section is for a whole electron, while D(E) counts only the part of each state that lies inside the atoms' spheres. So each cross-section is divided by the share of the free atom's orbital that lies inside the same sphere. That is rough where the share is small, as for a cation's empty outer shells.

Nothing bound by more than 34 eV is shown.

Polymorph S38 has the space group P1 and 30 atoms in its cell. Within 0.1 Å S38 has the symmetry P-1, so small splittings between sites which that makes alike may be left over from the relaxation.

For reference, AgBF4 and Ag2O are relaxed in the same way and put through the same calculation. They made up the lowest mixture of competing phases at 0 K in the learned potential of the structure search. DFT may favour another mixture, so a sample that split could hold other phases, with other spectra.

The cross-sections are calculated for free atoms in their ground configurations, in the Hartree–Fock–Slater model, without relativity. For each electron of a shell l they are σ = (4π²αω/3)[l R(l − 1)² + (l + 1) R(l + 1)²]/(2l + 1), with R the radial dipole integral to the continuum. Each orbital is given the cross-section of the element's outermost shell of that kind. Where the filled s or p shell beneath is in the valence too, states within 6 eV of that deep band's peak are given the deep shell's cross-section instead. A d or f part with no such shell in the valence is mostly the neighbours' tails, and gets no weight.

| Shell | Level in the free atom (eV) | Barns per electron at 1.5 keV | Barns per electron at 6 keV | Radius set for the sphere (Å) | Share inside it |
| --- | --- | --- | --- | --- | --- |
| B 2s | -12.6 | 146 | 2.13 | 0.85 | 0.422 |
| B 2p | -6.7 | 2.68 | 0.00998 | 0.85 | 0.358 |
| O 2s | -29.2 | 934 | 18.3 | 0.85 | 0.85 |
| O 2p | -14.2 | 63.5 | 0.31 | 0.85 | 0.778 |
| F 2s | -35.9 | 1400 | 29.8 | 0.85 | 0.908 |
| F 2p | -17.0 | 126 | 0.679 | 0.85 | 0.846 |
| Ag 5s | -6.4 | 271 | 18.3 | 1.45 | 0.375 |
| Ag 5p | -3.3 | 85 | 3.48 | 1.45 | 0.101 |
| Ag 4d | -12.7 | 2100 | 24.3 | 1.45 | 0.969 |

## Ag4B2OF8, polymorph S38

In r²SCAN, on a 5×5×3 mesh, the highest filled level is at 2.3939 eV. The settings and the last cycles are below, and then, as a sample of VASP's projections, those of the highest filled band at the first k-point. The atoms are 4 B, 2 O, 16 F, 8 Ag, in that order.

```
ENCUT = 500
ISMEAR = 0
SIGMA = 0.03
METAGGA = R2SCAN
LORBIT = 1
RWIGS = 0.85 0.85 0.85 1.45

       N       E                     dE             d eps       ncg     rms          rms(c)
DAV:   6    -0.305823065846E+03   -0.11655E-03   -0.76179E-04 14832   0.198E-01    0.376E-02
DAV:   7    -0.305823044167E+03    0.21680E-04   -0.46124E-05  9696   0.139E-01
   1 F= -.30582304E+03 E0= -.30582304E+03  d E =-.741181E-20

band   144 # energy    2.39230024 # occ.  2.00000000
ion      s     py     pz     px    dxy    dyz    dz2    dxz  x2-y2  fy3x2   fxyz   fyz2    fz3   fxz2   fzx2    fx3    tot
    1  0.000  0.000  0.000  0.000  0.000  0.000  0.000  0.000  0.000  0.000  0.000  0.000  0.000  0.000  0.000  0.000  0.000
    2  0.000  0.000  0.000  0.000  0.000  0.000  0.000  0.000  0.000  0.000  0.000  0.000  0.000  0.000  0.000  0.000  0.000
    3  0.000  0.000  0.000  0.000  0.000  0.000  0.000  0.000  0.000  0.000  0.000  0.000  0.000  0.000  0.000  0.000  0.000
    4  0.000  0.000  0.000  0.000  0.000  0.000  0.000  0.000  0.000  0.000  0.000  0.000  0.000  0.000  0.000  0.000  0.000
    5  0.000  0.000  0.000  0.000  0.000  0.000  0.000  0.000  0.000  0.000  0.000  0.000  0.000  0.000  0.000  0.000  0.001
    6  0.000  0.000  0.000  0.000  0.000  0.000  0.000  0.000  0.000  0.000  0.000  0.000  0.000  0.000  0.000  0.000  0.001
    7  0.000  0.000  0.000  0.000  0.000  0.000  0.000  0.000  0.000  0.000  0.000  0.000  0.000  0.000  0.000  0.000  0.000
    8  0.000  0.000  0.000  0.000  0.000  0.000  0.000  0.000  0.000  0.000  0.000  0.000  0.000  0.000  0.000  0.000  0.000
    9  0.000  0.000  0.000  0.000  0.000  0.000  0.000  0.000  0.000  0.000  0.000  0.000  0.000  0.000  0.000  0.000  0.000
   10  0.000  0.000  0.000  0.000  0.000  0.000  0.000  0.000  0.000  0.000  0.000  0.000  0.000  0.000  0.000  0.000  0.000
   11  0.000  0.023  0.000  0.024  0.000  0.000  0.000  0.000  0.000  0.000  0.000  0.000  0.000  0.000  0.000  0.000  0.047
   12  0.000  0.025  0.002  0.031  0.000  0.000  0.000  0.000  0.000  0.000  0.000  0.000  0.000  0.000  0.000  0.000  0.058
   13  0.000  0.001  0.000  0.000  0.000  0.000  0.000  0.000  0.000  0.000  0.000  0.000  0.000  0.000  0.000  0.000  0.001
   14  0.000  0.001  0.000  0.000  0.000  0.000  0.000  0.000  0.000  0.000  0.000  0.000  0.000  0.000  0.000  0.000  0.001
   15  0.000  0.001  0.000  0.000  0.000  0.000  0.000  0.000  0.000  0.000  0.000  0.000  0.000  0.000  0.000  0.000  0.001
   16  0.000  0.001  0.000  0.000  0.000  0.000  0.000  0.000  0.000  0.000  0.000  0.000  0.000  0.000  0.000  0.000  0.001
   17  0.000  0.000  0.001  0.000  0.000  0.000  0.000  0.000  0.000  0.000  0.000  0.000  0.000  0.000  0.000  0.000  0.002
   18  0.000  0.000  0.000  0.000  0.000  0.000  0.000  0.000  0.000  0.000  0.000  0.000  0.000  0.000  0.000  0.000  0.001
   19  0.000  0.000  0.000  0.000  0.000  0.000  0.000  0.000  0.000  0.000  0.000  0.000  0.000  0.000  0.000  0.000  0.001
   20  0.000  0.000  0.002  0.000  0.000  0.000  0.000  0.000  0.000  0.000  0.000  0.000  0.000  0.000  0.000  0.000  0.002
   21  0.000  0.023  0.002  0.032  0.000  0.000  0.000  0.000  0.000  0.000  0.000  0.000  0.000  0.000  0.000  0.000  0.058
   22  0.000  0.021  0.000  0.025  0.000  0.000  0.000  0.000  0.000  0.000  0.000  0.000  0.000  0.000  0.000  0.000  0.047
   23  0.001  0.000  0.001  0.000  0.157  0.001  0.017  0.001  0.018  0.000  0.000  0.000  0.000  0.000  0.000  0.000  0.196
   24  0.001  0.000  0.001  0.000  0.158  0.000  0.017  0.000  0.018  0.000  0.000  0.000  0.000  0.000  0.000  0.000  0.196
   25  0.011  0.000  0.000  0.000  0.014  0.000  0.004  0.061  0.026  0.000  0.000  0.000  0.000  0.000  0.000  0.000  0.117
   26  0.009  0.000  0.000  0.000  0.021  0.003  0.010  0.094  0.044  0.000  0.000  0.000  0.000  0.000  0.000  0.000  0.181
   27  0.000  0.000  0.000  0.000  0.001  0.003  0.000  0.004  0.000  0.000  0.000  0.000  0.000  0.000  0.000  0.000  0.008
   28  0.000  0.000  0.000  0.000  0.000  0.001  0.000  0.002  0.000  0.000  0.000  0.000  0.000  0.000  0.000  0.000  0.004
   29  0.000  0.000  0.000  0.000  0.000  0.002  0.000  0.001  0.000  0.000  0.000  0.000  0.000  0.000  0.000  0.000  0.004
   30  0.000  0.000  0.000  0.000  0.001  0.003  0.000  0.004  0.000  0.000  0.000  0.000  0.000  0.000  0.000  0.000  0.008
tot    0.024  0.097  0.010  0.116  0.352  0.014  0.048  0.166  0.107  0.000  0.000  0.000  0.000  0.000  0.000  0.000  0.935
```

In LAK, on a 5×5×3 mesh, the highest filled level is at 2.4774 eV. The settings and the last cycles are below, and then, as a sample of VASP's projections, those of the highest filled band at the first k-point. The atoms are 4 B, 2 O, 16 F, 8 Ag, in that order.

```
ENCUT = 500
ISMEAR = 0
SIGMA = 0.03
METAGGA = LAK
LORBIT = 1
RWIGS = 0.85 0.85 0.85 1.45

       N       E                     dE             d eps       ncg     rms          rms(c)
DAV:   6     0.108674652438E+03   -0.18632E-03   -0.10441E-03 17360   0.218E-01    0.412E-02
DAV:   7     0.108674633375E+03   -0.19063E-04   -0.21163E-04 13584   0.103E-01
   1 F= 0.10867463E+03 E0= 0.10867463E+03  d E =-.466620E-41

band   144 # energy    2.47595124 # occ.  2.00000000
ion      s     py     pz     px    dxy    dyz    dz2    dxz  x2-y2  fy3x2   fxyz   fyz2    fz3   fxz2   fzx2    fx3    tot
    1  0.000  0.000  0.000  0.000  0.000  0.000  0.000  0.000  0.000  0.000  0.000  0.000  0.000  0.000  0.000  0.000  0.000
    2  0.000  0.000  0.000  0.000  0.000  0.000  0.000  0.000  0.000  0.000  0.000  0.000  0.000  0.000  0.000  0.000  0.000
    3  0.000  0.000  0.000  0.000  0.000  0.000  0.000  0.000  0.000  0.000  0.000  0.000  0.000  0.000  0.000  0.000  0.000
    4  0.000  0.000  0.000  0.000  0.000  0.000  0.000  0.000  0.000  0.000  0.000  0.000  0.000  0.000  0.000  0.000  0.000
    5  0.000  0.000  0.000  0.000  0.000  0.000  0.000  0.000  0.000  0.000  0.000  0.000  0.000  0.000  0.000  0.000  0.000
    6  0.000  0.000  0.000  0.000  0.000  0.000  0.000  0.000  0.000  0.000  0.000  0.000  0.000  0.000  0.000  0.000  0.001
    7  0.000  0.000  0.000  0.000  0.000  0.000  0.000  0.000  0.000  0.000  0.000  0.000  0.000  0.000  0.000  0.000  0.000
    8  0.000  0.000  0.000  0.000  0.000  0.000  0.000  0.000  0.000  0.000  0.000  0.000  0.000  0.000  0.000  0.000  0.000
    9  0.000  0.000  0.000  0.000  0.000  0.000  0.000  0.000  0.000  0.000  0.000  0.000  0.000  0.000  0.000  0.000  0.000
   10  0.000  0.000  0.000  0.000  0.000  0.000  0.000  0.000  0.000  0.000  0.000  0.000  0.000  0.000  0.000  0.000  0.000
   11  0.000  0.023  0.000  0.024  0.000  0.000  0.000  0.000  0.000  0.000  0.000  0.000  0.000  0.000  0.000  0.000  0.048
   12  0.000  0.025  0.002  0.032  0.000  0.000  0.000  0.000  0.000  0.000  0.000  0.000  0.000  0.000  0.000  0.000  0.059
   13  0.000  0.001  0.000  0.000  0.000  0.000  0.000  0.000  0.000  0.000  0.000  0.000  0.000  0.000  0.000  0.000  0.001
   14  0.000  0.001  0.000  0.000  0.000  0.000  0.000  0.000  0.000  0.000  0.000  0.000  0.000  0.000  0.000  0.000  0.001
   15  0.000  0.001  0.000  0.000  0.000  0.000  0.000  0.000  0.000  0.000  0.000  0.000  0.000  0.000  0.000  0.000  0.001
   16  0.000  0.001  0.000  0.000  0.000  0.000  0.000  0.000  0.000  0.000  0.000  0.000  0.000  0.000  0.000  0.000  0.001
   17  0.000  0.000  0.001  0.000  0.000  0.000  0.000  0.000  0.000  0.000  0.000  0.000  0.000  0.000  0.000  0.000  0.002
   18  0.000  0.000  0.000  0.000  0.000  0.000  0.000  0.000  0.000  0.000  0.000  0.000  0.000  0.000  0.000  0.000  0.001
   19  0.000  0.000  0.000  0.000  0.000  0.000  0.000  0.000  0.000  0.000  0.000  0.000  0.000  0.000  0.000  0.000  0.001
   20  0.000  0.000  0.001  0.000  0.000  0.000  0.000  0.000  0.000  0.000  0.000  0.000  0.000  0.000  0.000  0.000  0.002
   21  0.000  0.023  0.002  0.033  0.000  0.000  0.000  0.000  0.000  0.000  0.000  0.000  0.000  0.000  0.000  0.000  0.058
   22  0.000  0.021  0.000  0.026  0.000  0.000  0.000  0.000  0.000  0.000  0.000  0.000  0.000  0.000  0.000  0.000  0.047
   23  0.002  0.000  0.001  0.000  0.156  0.001  0.017  0.001  0.018  0.000  0.000  0.000  0.000  0.000  0.000  0.000  0.196
   24  0.001  0.000  0.001  0.000  0.157  0.000  0.017  0.000  0.019  0.000  0.000  0.000  0.000  0.000  0.000  0.000  0.197
   25  0.011  0.000  0.000  0.000  0.014  0.000  0.004  0.060  0.026  0.000  0.000  0.000  0.000  0.000  0.000  0.000  0.115
   26  0.009  0.000  0.000  0.000  0.021  0.002  0.010  0.094  0.045  0.000  0.000  0.000  0.000  0.000  0.000  0.000  0.181
   27  0.000  0.000  0.000  0.000  0.001  0.003  0.000  0.004  0.000  0.000  0.000  0.000  0.000  0.000  0.000  0.000  0.008
   28  0.000  0.000  0.000  0.000  0.000  0.001  0.000  0.002  0.000  0.000  0.000  0.000  0.000  0.000  0.000  0.000  0.004
   29  0.000  0.000  0.000  0.000  0.000  0.002  0.000  0.001  0.000  0.000  0.000  0.000  0.000  0.000  0.000  0.000  0.004
   30  0.000  0.000  0.000  0.000  0.001  0.003  0.000  0.004  0.000  0.000  0.000  0.000  0.000  0.000  0.000  0.000  0.008
tot    0.023  0.098  0.010  0.117  0.351  0.013  0.048  0.165  0.108  0.000  0.000  0.000  0.000  0.000  0.000  0.000  0.935
```

The filled states of r²SCAN, per eV and atom, summed from VASP's projections with a Gaussian of standard deviation 0.15 eV, and the two spectra in barns per eV and atom, are below. Rows with next to no filled states are left out.

| Binding energy (eV) | B s | B p | B d | O s | O p | F s | F p | Ag s | Ag p | Ag d | At 1.5 keV | At 6 keV |
| --- | --- | --- | --- | --- | --- | --- | --- | --- | --- | --- | --- | --- |
| -0.2 | 0.000 | 0.000 | 0.000 | 0.000 | 0.000 | 0.000 | 0.003 | 0.000 | 0.000 | 0.010 | 97.4 | 1.18 |
| 0.0 | 0.000 | 0.000 | 0.000 | 0.000 | 0.001 | 0.000 | 0.024 | 0.003 | 0.000 | 0.085 | 292 | 3.54 |
| 0.2 | 0.000 | 0.000 | 0.000 | 0.001 | 0.008 | 0.001 | 0.071 | 0.009 | 0.001 | 0.284 | 584 | 7.04 |
| 0.4 | 0.000 | 0.001 | 0.000 | 0.001 | 0.013 | 0.001 | 0.089 | 0.012 | 0.002 | 0.408 | 865 | 10.4 |
| 0.6 | 0.000 | 0.001 | 0.000 | 0.001 | 0.009 | 0.002 | 0.094 | 0.008 | 0.002 | 0.470 | 1130 | 13.4 |
| 0.8 | 0.000 | 0.000 | 0.000 | 0.000 | 0.007 | 0.002 | 0.116 | 0.005 | 0.003 | 0.647 | 1510 | 17.7 |
| 1.0 | 0.000 | 0.000 | 0.000 | 0.000 | 0.016 | 0.002 | 0.097 | 0.003 | 0.002 | 0.811 | 2170 | 25.3 |
| 1.2 | 0.000 | 0.001 | 0.000 | 0.000 | 0.028 | 0.003 | 0.093 | 0.003 | 0.002 | 1.438 | 3190 | 37.1 |
| 1.4 | 0.000 | 0.001 | 0.000 | 0.000 | 0.021 | 0.003 | 0.110 | 0.004 | 0.002 | 2.226 | 4030 | 46.7 |
| 1.6 | 0.000 | 0.001 | 0.000 | 0.000 | 0.012 | 0.003 | 0.096 | 0.003 | 0.001 | 2.073 | 3950 | 45.9 |
| 1.8 | 0.000 | 0.001 | 0.000 | 0.000 | 0.008 | 0.002 | 0.060 | 0.003 | 0.002 | 1.386 | 3040 | 35.3 |
| 2.0 | 0.000 | 0.001 | 0.000 | 0.000 | 0.010 | 0.001 | 0.037 | 0.003 | 0.002 | 0.783 | 1950 | 22.7 |
| 2.2 | 0.000 | 0.001 | 0.000 | 0.000 | 0.033 | 0.001 | 0.034 | 0.002 | 0.002 | 0.451 | 1110 | 13 |
| 2.4 | 0.000 | 0.001 | 0.001 | 0.000 | 0.073 | 0.000 | 0.038 | 0.001 | 0.001 | 0.193 | 568 | 6.58 |
| 2.6 | 0.000 | 0.000 | 0.001 | 0.000 | 0.056 | 0.000 | 0.029 | 0.000 | 0.000 | 0.068 | 259 | 2.97 |
| 2.8 | 0.000 | 0.000 | 0.001 | 0.000 | 0.063 | 0.000 | 0.040 | 0.000 | 0.000 | 0.039 | 117 | 1.31 |
| 3.0 | 0.000 | 0.000 | 0.000 | 0.000 | 0.030 | 0.000 | 0.019 | 0.000 | 0.000 | 0.017 | 56.8 | 0.631 |
| 3.2 | 0.000 | 0.000 | 0.000 | 0.000 | 0.006 | 0.000 | 0.010 | 0.000 | 0.000 | 0.003 | 43.1 | 0.48 |
| 3.4 | 0.000 | 0.002 | 0.001 | 0.000 | 0.032 | 0.000 | 0.098 | 0.001 | 0.003 | 0.014 | 82.6 | 0.912 |
| 3.6 | 0.001 | 0.005 | 0.002 | 0.001 | 0.077 | 0.000 | 0.344 | 0.002 | 0.007 | 0.044 | 169 | 1.84 |
| 3.8 | 0.001 | 0.005 | 0.003 | 0.001 | 0.062 | 0.000 | 0.651 | 0.003 | 0.009 | 0.078 | 274 | 2.95 |
| 4.0 | 0.001 | 0.005 | 0.003 | 0.000 | 0.037 | 0.001 | 0.873 | 0.005 | 0.011 | 0.109 | 365 | 3.96 |
| 4.2 | 0.001 | 0.005 | 0.005 | 0.000 | 0.034 | 0.001 | 0.930 | 0.006 | 0.014 | 0.131 | 424 | 4.67 |
| 4.4 | 0.001 | 0.007 | 0.006 | 0.000 | 0.041 | 0.001 | 0.914 | 0.008 | 0.014 | 0.146 | 434 | 4.87 |
| 4.6 | 0.001 | 0.006 | 0.006 | 0.000 | 0.039 | 0.001 | 0.749 | 0.009 | 0.012 | 0.129 | 386 | 4.44 |
| 4.8 | 0.000 | 0.004 | 0.005 | 0.000 | 0.027 | 0.001 | 0.496 | 0.009 | 0.008 | 0.088 | 308 | 3.65 |
| 5.0 | 0.000 | 0.003 | 0.005 | 0.000 | 0.022 | 0.001 | 0.426 | 0.011 | 0.006 | 0.067 | 249 | 3.04 |
| 5.2 | 0.000 | 0.004 | 0.006 | 0.000 | 0.024 | 0.001 | 0.511 | 0.013 | 0.006 | 0.059 | 222 | 2.75 |
| 5.4 | 0.000 | 0.004 | 0.007 | 0.000 | 0.018 | 0.001 | 0.576 | 0.013 | 0.006 | 0.050 | 202 | 2.51 |
| 5.6 | 0.000 | 0.004 | 0.007 | 0.000 | 0.012 | 0.001 | 0.575 | 0.014 | 0.006 | 0.037 | 165 | 2.08 |
| 5.8 | 0.000 | 0.003 | 0.004 | 0.001 | 0.007 | 0.000 | 0.352 | 0.010 | 0.003 | 0.019 | 114 | 1.47 |
| 6.0 | 0.001 | 0.003 | 0.002 | 0.003 | 0.008 | 0.000 | 0.148 | 0.004 | 0.002 | 0.008 | 72.6 | 0.952 |
| 6.2 | 0.002 | 0.006 | 0.002 | 0.007 | 0.015 | 0.000 | 0.182 | 0.004 | 0.002 | 0.009 | 51.2 | 0.673 |
| 6.4 | 0.001 | 0.003 | 0.001 | 0.004 | 0.008 | 0.000 | 0.105 | 0.002 | 0.001 | 0.005 | 33.5 | 0.44 |
| 6.6 | 0.000 | 0.001 | 0.000 | 0.001 | 0.001 | 0.000 | 0.015 | 0.000 | 0.000 | 0.001 | 18 | 0.226 |
| 6.8 | 0.000 | 0.003 | 0.000 | 0.000 | 0.001 | 0.000 | 0.021 | 0.000 | 0.000 | 0.000 | 18.9 | 0.199 |
| 7.0 | 0.000 | 0.025 | 0.001 | 0.000 | 0.007 | 0.003 | 0.158 | 0.001 | 0.001 | 0.003 | 37.8 | 0.379 |
| 7.2 | 0.001 | 0.051 | 0.002 | 0.000 | 0.012 | 0.007 | 0.324 | 0.001 | 0.001 | 0.006 | 57.9 | 0.59 |
| 7.4 | 0.000 | 0.044 | 0.002 | 0.000 | 0.009 | 0.007 | 0.279 | 0.002 | 0.001 | 0.005 | 66.8 | 0.703 |
| 7.6 | 0.000 | 0.045 | 0.001 | 0.000 | 0.019 | 0.008 | 0.249 | 0.001 | 0.001 | 0.005 | 73.1 | 0.796 |
| 7.8 | 0.001 | 0.069 | 0.001 | 0.001 | 0.044 | 0.012 | 0.339 | 0.002 | 0.002 | 0.007 | 80.4 | 0.89 |
| 8.0 | 0.002 | 0.075 | 0.001 | 0.001 | 0.061 | 0.011 | 0.331 | 0.002 | 0.002 | 0.007 | 73.2 | 0.81 |
| 8.2 | 0.001 | 0.037 | 0.000 | 0.000 | 0.034 | 0.005 | 0.153 | 0.001 | 0.001 | 0.003 | 47.8 | 0.53 |
| 8.4 | 0.001 | 0.006 | 0.000 | 0.000 | 0.005 | 0.001 | 0.024 | 0.000 | 0.000 | 0.000 | 27.3 | 0.323 |
| 8.6 | 0.008 | 0.003 | 0.000 | 0.001 | 0.001 | 0.004 | 0.047 | 0.000 | 0.000 | 0.000 | 30.2 | 0.406 |
| 8.8 | 0.030 | 0.009 | 0.000 | 0.003 | 0.003 | 0.013 | 0.172 | 0.001 | 0.001 | 0.002 | 42.9 | 0.597 |
| 9.0 | 0.024 | 0.007 | 0.000 | 0.002 | 0.003 | 0.010 | 0.137 | 0.001 | 0.001 | 0.001 | 39.2 | 0.551 |
| 9.2 | 0.005 | 0.001 | 0.000 | 0.000 | 0.001 | 0.002 | 0.026 | 0.000 | 0.000 | 0.000 | 23.3 | 0.329 |
| 9.4 | 0.003 | 0.000 | 0.000 | 0.000 | 0.004 | 0.001 | 0.007 | 0.000 | 0.000 | 0.000 | 19.5 | 0.275 |
| 9.6 | 0.028 | 0.004 | 0.000 | 0.000 | 0.035 | 0.007 | 0.055 | 0.000 | 0.000 | 0.001 | 32.9 | 0.462 |
| 9.8 | 0.057 | 0.007 | 0.000 | 0.000 | 0.069 | 0.015 | 0.111 | 0.000 | 0.000 | 0.001 | 41.5 | 0.582 |
| 10.0 | 0.023 | 0.003 | 0.000 | 0.000 | 0.028 | 0.006 | 0.046 | 0.000 | 0.000 | 0.000 | 29.7 | 0.417 |
| 10.2 | 0.002 | 0.000 | 0.000 | 0.000 | 0.002 | 0.001 | 0.004 | 0.000 | 0.000 | 0.000 | 11.8 | 0.166 |
| 20.4 | 0.000 | 0.000 | 0.000 | 0.002 | 0.000 | 0.000 | 0.000 | 0.000 | 0.000 | 0.000 | 28.8 | 0.564 |
| 20.6 | 0.002 | 0.004 | 0.001 | 0.043 | 0.001 | 0.002 | 0.000 | 0.000 | 0.000 | 0.000 | 91.7 | 1.8 |
| 20.8 | 0.009 | 0.018 | 0.003 | 0.205 | 0.003 | 0.009 | 0.001 | 0.000 | 0.001 | 0.001 | 159 | 3.11 |
| 21.0 | 0.007 | 0.015 | 0.002 | 0.171 | 0.003 | 0.008 | 0.001 | 0.000 | 0.000 | 0.000 | 149 | 2.92 |
| 21.2 | 0.001 | 0.002 | 0.000 | 0.025 | 0.000 | 0.001 | 0.000 | 0.000 | 0.000 | 0.000 | 76 | 1.49 |
| 21.4 | 0.000 | 0.000 | 0.000 | 0.001 | 0.000 | 0.000 | 0.000 | 0.000 | 0.000 | 0.000 | 21 | 0.412 |
| 22.8 | 0.000 | 0.000 | 0.000 | 0.000 | 0.000 | 0.002 | 0.000 | 0.000 | 0.000 | 0.000 | 75.6 | 1.61 |
| 23.0 | 0.000 | 0.000 | 0.000 | 0.000 | 0.000 | 0.077 | 0.000 | 0.000 | 0.001 | 0.001 | 260 | 5.53 |
| 23.2 | 0.000 | 0.000 | 0.000 | 0.000 | 0.000 | 0.443 | 0.000 | 0.002 | 0.003 | 0.003 | 488 | 10.4 |
| 23.4 | 0.000 | 0.000 | 0.000 | 0.000 | 0.000 | 0.476 | 0.000 | 0.002 | 0.003 | 0.003 | 501 | 10.7 |
| 23.6 | 0.000 | 0.000 | 0.000 | 0.000 | 0.000 | 0.096 | 0.000 | 0.000 | 0.001 | 0.001 | 282 | 6 |
| 23.8 | 0.000 | 0.000 | 0.000 | 0.000 | 0.000 | 0.004 | 0.000 | 0.000 | 0.000 | 0.000 | 86.6 | 1.84 |
| 24.8 | 0.000 | 0.001 | 0.000 | 0.000 | 0.000 | 0.024 | 0.000 | 0.000 | 0.000 | 0.000 | 230 | 4.87 |
| 25.0 | 0.000 | 0.011 | 0.003 | 0.000 | 0.000 | 0.327 | 0.004 | 0.000 | 0.000 | 0.000 | 628 | 13.3 |
| 25.2 | 0.000 | 0.033 | 0.008 | 0.000 | 0.000 | 0.952 | 0.010 | 0.000 | 0.000 | 0.000 | 977 | 20.7 |
| 25.4 | 0.000 | 0.025 | 0.006 | 0.000 | 0.000 | 0.718 | 0.008 | 0.000 | 0.000 | 0.000 | 874 | 18.5 |
| 25.6 | 0.000 | 0.005 | 0.001 | 0.000 | 0.000 | 0.150 | 0.002 | 0.000 | 0.000 | 0.000 | 455 | 9.65 |
| 25.8 | 0.000 | 0.000 | 0.000 | 0.000 | 0.000 | 0.008 | 0.000 | 0.000 | 0.000 | 0.000 | 163 | 3.46 |
| 26.0 | 0.001 | 0.000 | 0.000 | 0.000 | 0.000 | 0.020 | 0.000 | 0.000 | 0.000 | 0.000 | 146 | 3.08 |
| 26.2 | 0.012 | 0.002 | 0.000 | 0.001 | 0.000 | 0.184 | 0.004 | 0.000 | 0.000 | 0.000 | 307 | 6.47 |
| 26.4 | 0.028 | 0.003 | 0.000 | 0.003 | 0.000 | 0.404 | 0.010 | 0.000 | 0.000 | 0.000 | 447 | 9.43 |
| 26.6 | 0.022 | 0.002 | 0.000 | 0.004 | 0.000 | 0.314 | 0.008 | 0.000 | 0.000 | 0.000 | 393 | 8.28 |
| 26.8 | 0.005 | 0.000 | 0.000 | 0.001 | 0.000 | 0.073 | 0.002 | 0.000 | 0.000 | 0.000 | 206 | 4.35 |
| 27.0 | 0.000 | 0.000 | 0.000 | 0.000 | 0.000 | 0.004 | 0.000 | 0.000 | 0.000 | 0.000 | 63.3 | 1.34 |

The peaks at 1.5 keV are below. A peak's place in LAK is the energy that has the same share of the electrons above it.

| Phase | Binding energy (eV) | In LAK (eV) | Height (b/eV per atom) | Made of |
| --- | --- | --- | --- | --- |
| S38 | 1.5 ± <0.1 | 1.5 | 4130 | Ag d 99% |
| S38 | 4.3 ± <0.1 | 4.3 | 436 | Ag d 65%, F p 30% |
| S38 | 23.3 ± 0.6 | 23.9 | 533 | F s 98% |
| S38 | 25.3 ± 0.7 | 26.0 | 990 | F s 100% |
| S38 | 26.4 ± 0.6 | 27.0 | 447 | F s 98% |

## AgBF4, a competing phase

In r²SCAN, on a 5×4×4 mesh, the highest filled level is at 0.9946 eV. The settings and the last cycles are below, and then, as a sample of VASP's projections, those of the highest filled band at the first k-point. The atoms are 4 B, 16 F, 4 Ag, in that order.

```
ENCUT = 500
ISMEAR = 0
SIGMA = 0.03
METAGGA = R2SCAN
LORBIT = 1
RWIGS = 0.85 0.85 1.45

       N       E                     dE             d eps       ncg     rms          rms(c)
DAV:   5    -0.216251003345E+03    0.26563E-03   -0.13280E-03 10472   0.259E-01    0.402E-02
DAV:   6    -0.216251003239E+03    0.10522E-06   -0.46701E-05  5320   0.935E-02
   1 F= -.21625100E+03 E0= -.21625100E+03  d E =-.425405E-13

band   100 # energy    0.99462280 # occ.  2.00000000
ion      s     py     pz     px    dxy    dyz    dz2    dxz  x2-y2  fy3x2   fxyz   fyz2    fz3   fxz2   fzx2    fx3    tot
    1  0.000  0.000  0.000  0.000  0.000  0.000  0.000  0.000  0.000  0.000  0.000  0.000  0.000  0.000  0.000  0.000  0.000
    2  0.000  0.000  0.000  0.000  0.000  0.000  0.000  0.000  0.000  0.000  0.000  0.000  0.000  0.000  0.000  0.000  0.000
    3  0.000  0.000  0.000  0.000  0.000  0.000  0.000  0.000  0.000  0.000  0.000  0.000  0.000  0.000  0.000  0.000  0.000
    4  0.000  0.000  0.000  0.000  0.000  0.000  0.000  0.000  0.000  0.000  0.000  0.000  0.000  0.000  0.000  0.000  0.000
    5  0.000  0.000  0.000  0.000  0.000  0.000  0.000  0.000  0.000  0.000  0.000  0.000  0.000  0.000  0.000  0.000  0.000
    6  0.000  0.000  0.000  0.000  0.000  0.000  0.000  0.000  0.000  0.000  0.000  0.000  0.000  0.000  0.000  0.000  0.000
    7  0.000  0.000  0.000  0.000  0.000  0.000  0.000  0.000  0.000  0.000  0.000  0.000  0.000  0.000  0.000  0.000  0.000
    8  0.000  0.000  0.000  0.000  0.000  0.000  0.000  0.000  0.000  0.000  0.000  0.000  0.000  0.000  0.000  0.000  0.000
    9  0.000  0.000  0.000  0.000  0.000  0.000  0.000  0.000  0.000  0.000  0.000  0.000  0.000  0.000  0.000  0.000  0.000
   10  0.000  0.000  0.000  0.000  0.000  0.000  0.000  0.000  0.000  0.000  0.000  0.000  0.000  0.000  0.000  0.000  0.000
   11  0.000  0.000  0.000  0.000  0.000  0.000  0.000  0.000  0.000  0.000  0.000  0.000  0.000  0.000  0.000  0.000  0.000
   12  0.000  0.000  0.000  0.000  0.000  0.000  0.000  0.000  0.000  0.000  0.000  0.000  0.000  0.000  0.000  0.000  0.000
   13  0.000  0.000  0.002  0.012  0.000  0.000  0.000  0.000  0.000  0.000  0.000  0.000  0.000  0.000  0.000  0.000  0.014
   14  0.000  0.000  0.002  0.012  0.000  0.000  0.000  0.000  0.000  0.000  0.000  0.000  0.000  0.000  0.000  0.000  0.014
   15  0.000  0.000  0.002  0.012  0.000  0.000  0.000  0.000  0.000  0.000  0.000  0.000  0.000  0.000  0.000  0.000  0.014
   16  0.000  0.000  0.002  0.012  0.000  0.000  0.000  0.000  0.000  0.000  0.000  0.000  0.000  0.000  0.000  0.000  0.014
   17  0.000  0.000  0.002  0.012  0.000  0.000  0.000  0.000  0.000  0.000  0.000  0.000  0.000  0.000  0.000  0.000  0.014
   18  0.000  0.000  0.002  0.012  0.000  0.000  0.000  0.000  0.000  0.000  0.000  0.000  0.000  0.000  0.000  0.000  0.014
   19  0.000  0.000  0.002  0.012  0.000  0.000  0.000  0.000  0.000  0.000  0.000  0.000  0.000  0.000  0.000  0.000  0.014
   20  0.000  0.000  0.002  0.012  0.000  0.000  0.000  0.000  0.000  0.000  0.000  0.000  0.000  0.000  0.000  0.000  0.014
   21  0.000  0.000  0.000  0.000  0.200  0.012  0.000  0.000  0.000  0.000  0.000  0.000  0.000  0.000  0.000  0.000  0.211
   22  0.000  0.000  0.000  0.000  0.200  0.012  0.000  0.000  0.000  0.000  0.000  0.000  0.000  0.000  0.000  0.000  0.211
   23  0.000  0.000  0.000  0.000  0.200  0.012  0.000  0.000  0.000  0.000  0.000  0.000  0.000  0.000  0.000  0.000  0.211
   24  0.000  0.000  0.000  0.000  0.200  0.012  0.000  0.000  0.000  0.000  0.000  0.000  0.000  0.000  0.000  0.000  0.211
tot    0.000  0.002  0.013  0.095  0.799  0.047  0.000  0.000  0.000  0.000  0.000  0.000  0.000  0.000  0.000  0.000  0.958
```

In LAK, on a 5×4×4 mesh, the highest filled level is at 1.0159 eV. The settings and the last cycles are below, and then, as a sample of VASP's projections, those of the highest filled band at the first k-point. The atoms are 4 B, 16 F, 4 Ag, in that order.

```
ENCUT = 500
ISMEAR = 0
SIGMA = 0.03
METAGGA = LAK
LORBIT = 1
RWIGS = 0.85 0.85 1.45

       N       E                     dE             d eps       ncg     rms          rms(c)
DAV:   7     0.358486351628E+01   -0.12350E-03   -0.17084E-04  7792   0.122E-01    0.120E-02
DAV:   8     0.358485621629E+01   -0.73000E-05   -0.24527E-05  4840   0.511E-02
   1 F= 0.35848562E+01 E0= 0.35848562E+01  d E =-.123541E-43

band   100 # energy    1.01594866 # occ.  2.00000000
ion      s     py     pz     px    dxy    dyz    dz2    dxz  x2-y2  fy3x2   fxyz   fyz2    fz3   fxz2   fzx2    fx3    tot
    1  0.000  0.000  0.000  0.000  0.000  0.000  0.000  0.000  0.000  0.000  0.000  0.000  0.000  0.000  0.000  0.000  0.000
    2  0.000  0.000  0.000  0.000  0.000  0.000  0.000  0.000  0.000  0.000  0.000  0.000  0.000  0.000  0.000  0.000  0.000
    3  0.000  0.000  0.000  0.000  0.000  0.000  0.000  0.000  0.000  0.000  0.000  0.000  0.000  0.000  0.000  0.000  0.000
    4  0.000  0.000  0.000  0.000  0.000  0.000  0.000  0.000  0.000  0.000  0.000  0.000  0.000  0.000  0.000  0.000  0.000
    5  0.000  0.000  0.000  0.000  0.000  0.000  0.000  0.000  0.000  0.000  0.000  0.000  0.000  0.000  0.000  0.000  0.000
    6  0.000  0.000  0.000  0.000  0.000  0.000  0.000  0.000  0.000  0.000  0.000  0.000  0.000  0.000  0.000  0.000  0.000
    7  0.000  0.000  0.000  0.000  0.000  0.000  0.000  0.000  0.000  0.000  0.000  0.000  0.000  0.000  0.000  0.000  0.000
    8  0.000  0.000  0.000  0.000  0.000  0.000  0.000  0.000  0.000  0.000  0.000  0.000  0.000  0.000  0.000  0.000  0.000
    9  0.000  0.000  0.000  0.000  0.000  0.000  0.000  0.000  0.000  0.000  0.000  0.000  0.000  0.000  0.000  0.000  0.000
   10  0.000  0.000  0.000  0.000  0.000  0.000  0.000  0.000  0.000  0.000  0.000  0.000  0.000  0.000  0.000  0.000  0.000
   11  0.000  0.000  0.000  0.000  0.000  0.000  0.000  0.000  0.000  0.000  0.000  0.000  0.000  0.000  0.000  0.000  0.000
   12  0.000  0.000  0.000  0.000  0.000  0.000  0.000  0.000  0.000  0.000  0.000  0.000  0.000  0.000  0.000  0.000  0.000
   13  0.000  0.000  0.002  0.012  0.000  0.000  0.000  0.000  0.000  0.000  0.000  0.000  0.000  0.000  0.000  0.000  0.014
   14  0.000  0.000  0.002  0.012  0.000  0.000  0.000  0.000  0.000  0.000  0.000  0.000  0.000  0.000  0.000  0.000  0.014
   15  0.000  0.000  0.002  0.012  0.000  0.000  0.000  0.000  0.000  0.000  0.000  0.000  0.000  0.000  0.000  0.000  0.014
   16  0.000  0.000  0.002  0.012  0.000  0.000  0.000  0.000  0.000  0.000  0.000  0.000  0.000  0.000  0.000  0.000  0.014
   17  0.000  0.000  0.002  0.012  0.000  0.000  0.000  0.000  0.000  0.000  0.000  0.000  0.000  0.000  0.000  0.000  0.014
   18  0.000  0.000  0.002  0.012  0.000  0.000  0.000  0.000  0.000  0.000  0.000  0.000  0.000  0.000  0.000  0.000  0.014
   19  0.000  0.000  0.002  0.012  0.000  0.000  0.000  0.000  0.000  0.000  0.000  0.000  0.000  0.000  0.000  0.000  0.014
   20  0.000  0.000  0.002  0.012  0.000  0.000  0.000  0.000  0.000  0.000  0.000  0.000  0.000  0.000  0.000  0.000  0.014
   21  0.000  0.000  0.000  0.000  0.200  0.012  0.000  0.000  0.000  0.000  0.000  0.000  0.000  0.000  0.000  0.000  0.212
   22  0.000  0.000  0.000  0.000  0.200  0.012  0.000  0.000  0.000  0.000  0.000  0.000  0.000  0.000  0.000  0.000  0.212
   23  0.000  0.000  0.000  0.000  0.200  0.012  0.000  0.000  0.000  0.000  0.000  0.000  0.000  0.000  0.000  0.000  0.212
   24  0.000  0.000  0.000  0.000  0.200  0.012  0.000  0.000  0.000  0.000  0.000  0.000  0.000  0.000  0.000  0.000  0.212
tot    0.000  0.002  0.013  0.094  0.799  0.048  0.000  0.000  0.000  0.000  0.000  0.000  0.000  0.000  0.000  0.000  0.958
```

The filled states of r²SCAN, per eV and atom, summed from VASP's projections with a Gaussian of standard deviation 0.15 eV, and the two spectra in barns per eV and atom, are below. Rows with next to no filled states are left out.

| Binding energy (eV) | B s | B p | B d | B f | F s | F p | F d | Ag s | Ag p | Ag d | At 1.5 keV | At 6 keV |
| --- | --- | --- | --- | --- | --- | --- | --- | --- | --- | --- | --- | --- |
| -0.4 | 0.000 | 0.000 | 0.000 | 0.000 | 0.000 | 0.000 | 0.000 | 0.000 | 0.000 | 0.003 | 173 | 2 |
| -0.2 | 0.000 | 0.000 | 0.000 | 0.000 | 0.000 | 0.011 | 0.000 | 0.000 | 0.000 | 0.101 | 738 | 8.52 |
| 0.0 | 0.000 | 0.000 | 0.000 | 0.000 | 0.001 | 0.074 | 0.000 | 0.000 | 0.000 | 0.733 | 1980 | 22.9 |
| 0.2 | 0.000 | 0.002 | 0.001 | 0.000 | 0.004 | 0.142 | 0.000 | 0.000 | 0.000 | 1.809 | 3530 | 40.7 |
| 0.4 | 0.001 | 0.003 | 0.000 | 0.000 | 0.006 | 0.126 | 0.000 | 0.001 | 0.000 | 2.584 | 4230 | 48.9 |
| 0.6 | 0.000 | 0.002 | 0.000 | 0.000 | 0.004 | 0.057 | 0.000 | 0.000 | 0.000 | 1.810 | 3320 | 38.4 |
| 0.8 | 0.000 | 0.000 | 0.000 | 0.000 | 0.001 | 0.009 | 0.000 | 0.000 | 0.000 | 0.360 | 1620 | 18.7 |
| 1.0 | 0.000 | 0.000 | 0.000 | 0.000 | 0.000 | 0.000 | 0.000 | 0.000 | 0.000 | 0.015 | 466 | 5.4 |
| 2.4 | 0.000 | 0.000 | 0.000 | 0.000 | 0.000 | 0.015 | 0.000 | 0.000 | 0.000 | 0.000 | 26.2 | 0.189 |
| 2.6 | 0.000 | 0.000 | 0.000 | 0.001 | 0.000 | 0.249 | 0.000 | 0.000 | 0.000 | 0.005 | 87 | 0.637 |
| 2.8 | 0.000 | 0.000 | 0.002 | 0.003 | 0.000 | 1.031 | 0.000 | 0.001 | 0.001 | 0.023 | 175 | 1.31 |
| 3.0 | 0.000 | 0.001 | 0.003 | 0.004 | 0.000 | 1.375 | 0.000 | 0.001 | 0.002 | 0.040 | 226 | 1.73 |
| 3.2 | 0.000 | 0.001 | 0.003 | 0.003 | 0.001 | 0.898 | 0.000 | 0.001 | 0.001 | 0.036 | 207 | 1.64 |
| 3.4 | 0.000 | 0.001 | 0.004 | 0.001 | 0.000 | 0.511 | 0.000 | 0.000 | 0.001 | 0.023 | 168 | 1.39 |
| 3.6 | 0.000 | 0.003 | 0.008 | 0.001 | 0.001 | 0.600 | 0.000 | 0.001 | 0.003 | 0.027 | 159 | 1.37 |
| 3.8 | 0.000 | 0.005 | 0.010 | 0.001 | 0.001 | 0.666 | 0.000 | 0.001 | 0.003 | 0.034 | 172 | 1.53 |
| 4.0 | 0.000 | 0.008 | 0.012 | 0.001 | 0.001 | 0.718 | 0.000 | 0.002 | 0.004 | 0.035 | 187 | 1.69 |
| 4.2 | 0.000 | 0.009 | 0.014 | 0.001 | 0.001 | 0.805 | 0.000 | 0.002 | 0.005 | 0.032 | 198 | 1.82 |
| 4.4 | 0.000 | 0.006 | 0.014 | 0.001 | 0.001 | 0.888 | 0.000 | 0.004 | 0.007 | 0.033 | 201 | 1.9 |
| 4.6 | 0.000 | 0.005 | 0.012 | 0.000 | 0.001 | 0.820 | 0.000 | 0.006 | 0.006 | 0.031 | 186 | 1.86 |
| 4.8 | 0.000 | 0.003 | 0.009 | 0.000 | 0.001 | 0.658 | 0.000 | 0.010 | 0.005 | 0.020 | 150 | 1.64 |
| 5.0 | 0.000 | 0.002 | 0.007 | 0.000 | 0.001 | 0.490 | 0.000 | 0.012 | 0.003 | 0.010 | 100 | 1.19 |
| 5.2 | 0.000 | 0.001 | 0.002 | 0.000 | 0.000 | 0.150 | 0.000 | 0.005 | 0.001 | 0.003 | 49.6 | 0.631 |
| 5.4 | 0.000 | 0.000 | 0.000 | 0.000 | 0.000 | 0.011 | 0.000 | 0.000 | 0.000 | 0.000 | 16.1 | 0.214 |
| 6.0 | 0.000 | 0.000 | 0.000 | 0.000 | 0.000 | 0.002 | 0.000 | 0.000 | 0.000 | 0.000 | 8.52 | 0.0861 |
| 6.2 | 0.000 | 0.009 | 0.000 | 0.000 | 0.002 | 0.056 | 0.000 | 0.000 | 0.000 | 0.000 | 32.9 | 0.335 |
| 6.4 | 0.000 | 0.057 | 0.001 | 0.000 | 0.012 | 0.340 | 0.002 | 0.000 | 0.001 | 0.003 | 79.5 | 0.821 |
| 6.6 | 0.001 | 0.107 | 0.002 | 0.000 | 0.023 | 0.647 | 0.004 | 0.001 | 0.002 | 0.006 | 130 | 1.37 |
| 6.8 | 0.002 | 0.126 | 0.002 | 0.000 | 0.026 | 0.771 | 0.004 | 0.003 | 0.003 | 0.008 | 160 | 1.71 |
| 7.0 | 0.002 | 0.125 | 0.002 | 0.000 | 0.024 | 0.765 | 0.004 | 0.003 | 0.003 | 0.011 | 152 | 1.63 |
| 7.2 | 0.001 | 0.078 | 0.001 | 0.000 | 0.013 | 0.477 | 0.003 | 0.002 | 0.002 | 0.009 | 106 | 1.14 |
| 7.4 | 0.000 | 0.018 | 0.000 | 0.000 | 0.003 | 0.107 | 0.001 | 0.001 | 0.000 | 0.002 | 50.4 | 0.539 |
| 7.6 | 0.000 | 0.001 | 0.000 | 0.000 | 0.000 | 0.006 | 0.000 | 0.000 | 0.000 | 0.000 | 17.1 | 0.19 |
| 7.8 | 0.001 | 0.000 | 0.000 | 0.000 | 0.000 | 0.002 | 0.000 | 0.000 | 0.000 | 0.000 | 16.3 | 0.224 |
| 8.0 | 0.013 | 0.000 | 0.000 | 0.000 | 0.006 | 0.054 | 0.000 | 0.000 | 0.000 | 0.000 | 47.2 | 0.675 |
| 8.2 | 0.067 | 0.001 | 0.000 | 0.001 | 0.030 | 0.275 | 0.002 | 0.001 | 0.001 | 0.002 | 93.6 | 1.34 |
| 8.4 | 0.091 | 0.002 | 0.000 | 0.001 | 0.040 | 0.377 | 0.003 | 0.001 | 0.001 | 0.003 | 112 | 1.61 |
| 8.6 | 0.050 | 0.001 | 0.000 | 0.001 | 0.021 | 0.206 | 0.002 | 0.001 | 0.001 | 0.001 | 82.7 | 1.19 |
| 8.8 | 0.013 | 0.000 | 0.000 | 0.000 | 0.005 | 0.052 | 0.000 | 0.000 | 0.000 | 0.000 | 38.8 | 0.56 |
| 9.0 | 0.001 | 0.000 | 0.000 | 0.000 | 0.000 | 0.004 | 0.000 | 0.000 | 0.000 | 0.000 | 11.5 | 0.167 |
| 23.8 | 0.000 | 0.000 | 0.000 | 0.000 | 0.001 | 0.000 | 0.000 | 0.000 | 0.000 | 0.000 | 102 | 2.17 |
| 24.0 | 0.000 | 0.002 | 0.001 | 0.000 | 0.055 | 0.001 | 0.000 | 0.000 | 0.000 | 0.000 | 482 | 10.2 |
| 24.2 | 0.000 | 0.029 | 0.006 | 0.001 | 0.706 | 0.009 | 0.000 | 0.000 | 0.000 | 0.000 | 1270 | 27 |
| 24.4 | 0.000 | 0.077 | 0.017 | 0.002 | 1.916 | 0.025 | 0.001 | 0.000 | 0.001 | 0.001 | 1890 | 40 |
| 24.6 | 0.000 | 0.047 | 0.010 | 0.001 | 1.211 | 0.015 | 0.000 | 0.000 | 0.001 | 0.000 | 1580 | 33.4 |
| 24.8 | 0.000 | 0.007 | 0.002 | 0.000 | 0.181 | 0.002 | 0.000 | 0.000 | 0.000 | 0.000 | 744 | 15.8 |
| 25.0 | 0.000 | 0.000 | 0.000 | 0.000 | 0.006 | 0.000 | 0.000 | 0.000 | 0.000 | 0.000 | 200 | 4.24 |
| 25.4 | 0.000 | 0.000 | 0.000 | 0.000 | 0.005 | 0.000 | 0.000 | 0.000 | 0.000 | 0.000 | 102 | 2.15 |
| 25.6 | 0.010 | 0.000 | 0.000 | 0.000 | 0.114 | 0.003 | 0.000 | 0.000 | 0.000 | 0.000 | 318 | 6.7 |
| 25.8 | 0.047 | 0.000 | 0.000 | 0.002 | 0.523 | 0.016 | 0.001 | 0.000 | 0.000 | 0.000 | 562 | 11.8 |
| 26.0 | 0.044 | 0.000 | 0.000 | 0.002 | 0.493 | 0.015 | 0.001 | 0.000 | 0.000 | 0.000 | 552 | 11.6 |
| 26.2 | 0.009 | 0.000 | 0.000 | 0.000 | 0.102 | 0.003 | 0.000 | 0.000 | 0.000 | 0.000 | 302 | 6.37 |
| 26.4 | 0.000 | 0.000 | 0.000 | 0.000 | 0.005 | 0.000 | 0.000 | 0.000 | 0.000 | 0.000 | 92.4 | 1.95 |

The peaks at 1.5 keV are below. A peak's place in LAK is the energy that has the same share of the electrons above it.

| Phase | Binding energy (eV) | In LAK (eV) | Height (b/eV per atom) | Made of |
| --- | --- | --- | --- | --- |
| AgBF4 | 0.4 ± <0.1 | 0.4 | 4230 | Ag d 99% |
| AgBF4 | 24.4 ± 0.7 | 25.1 | 1890 | F s 100% |
| AgBF4 | 25.9 ± 0.6 | 26.5 | 600 | F s 98% |

## Ag2O, a competing phase

In r²SCAN, on a 6×6×6 mesh, the highest filled level is at 3.8241 eV. The settings and the last cycles are below, and then, as a sample of VASP's projections, those of the highest filled band at the first k-point. The atoms are 2 O, 4 Ag, in that order.

```
ENCUT = 500
ISMEAR = 0
SIGMA = 0.03
METAGGA = R2SCAN
LORBIT = 1
RWIGS = 0.85 1.45

       N       E                     dE             d eps       ncg     rms          rms(c)
DAV:   6    -0.899618996949E+02   -0.21058E-04   -0.12687E-05  2816   0.284E-02    0.316E-03
DAV:   7    -0.899618995740E+02    0.12091E-06   -0.25435E-06  2080   0.210E-02
   1 F= -.89961900E+02 E0= -.89961900E+02  d E =-.204424E-11

band    44 # energy    3.82407239 # occ.  2.00000000
ion      s     py     pz     px    dxy    dyz    dz2    dxz  x2-y2  fy3x2   fxyz   fyz2    fz3   fxz2   fzx2    fx3    tot
    1  0.000  0.115  0.000  0.000  0.000  0.000  0.000  0.000  0.000  0.000  0.000  0.000  0.000  0.000  0.000  0.000  0.115
    2  0.000  0.115  0.000  0.000  0.000  0.000  0.000  0.000  0.000  0.000  0.000  0.000  0.000  0.000  0.000  0.000  0.115
    3  0.031  0.000  0.000  0.000  0.020  0.020  0.012  0.044  0.038  0.000  0.000  0.000  0.000  0.000  0.000  0.000  0.165
    4  0.032  0.000  0.000  0.000  0.020  0.020  0.013  0.044  0.037  0.000  0.000  0.000  0.000  0.000  0.000  0.000  0.165
    5  0.032  0.000  0.000  0.000  0.020  0.020  0.013  0.044  0.037  0.000  0.000  0.000  0.000  0.000  0.000  0.000  0.165
    6  0.031  0.000  0.000  0.000  0.020  0.020  0.012  0.044  0.038  0.000  0.000  0.000  0.000  0.000  0.000  0.000  0.165
tot    0.126  0.231  0.000  0.000  0.079  0.079  0.050  0.177  0.150  0.000  0.000  0.000  0.000  0.000  0.000  0.000  0.891
```

In LAK, on a 6×6×6 mesh, the highest filled level is at 4.0821 eV. The settings and the last cycles are below, and then, as a sample of VASP's projections, those of the highest filled band at the first k-point. The atoms are 2 O, 4 Ag, in that order.

```
ENCUT = 500
ISMEAR = 0
SIGMA = 0.03
METAGGA = LAK
LORBIT = 1
RWIGS = 0.85 1.45

       N       E                     dE             d eps       ncg     rms          rms(c)
DAV:   7     0.105663774076E+03   -0.36957E-04   -0.29685E-05  2688   0.377E-02    0.471E-03
DAV:   8     0.105663771510E+03   -0.25662E-05   -0.18682E-06  2096   0.221E-02
   1 F= 0.10566377E+03 E0= 0.10566377E+03  d E =-.423393E-27

band    44 # energy    4.08213738 # occ.  2.00000000
ion      s     py     pz     px    dxy    dyz    dz2    dxz  x2-y2  fy3x2   fxyz   fyz2    fz3   fxz2   fzx2    fx3    tot
    1  0.000  0.118  0.000  0.000  0.000  0.000  0.000  0.000  0.000  0.000  0.000  0.000  0.000  0.000  0.000  0.000  0.118
    2  0.000  0.118  0.000  0.000  0.000  0.000  0.000  0.000  0.000  0.000  0.000  0.000  0.000  0.000  0.000  0.000  0.118
    3  0.032  0.000  0.000  0.000  0.019  0.019  0.012  0.044  0.036  0.000  0.000  0.000  0.000  0.000  0.000  0.000  0.163
    4  0.032  0.000  0.000  0.000  0.019  0.019  0.012  0.044  0.036  0.000  0.000  0.000  0.000  0.000  0.000  0.000  0.163
    5  0.032  0.000  0.000  0.000  0.019  0.019  0.012  0.044  0.036  0.000  0.000  0.000  0.000  0.000  0.000  0.000  0.163
    6  0.032  0.000  0.000  0.000  0.019  0.019  0.012  0.044  0.036  0.000  0.000  0.000  0.000  0.000  0.000  0.000  0.163
tot    0.127  0.236  0.000  0.000  0.077  0.077  0.048  0.176  0.145  0.000  0.000  0.000  0.000  0.000  0.000  0.000  0.887
```

The filled states of r²SCAN, per eV and atom, summed from VASP's projections with a Gaussian of standard deviation 0.15 eV, and the two spectra in barns per eV and atom, are below. Rows with next to no filled states are left out.

| Binding energy (eV) | O s | O p | Ag s | Ag p | Ag d | Ag f | At 1.5 keV | At 6 keV |
| --- | --- | --- | --- | --- | --- | --- | --- | --- |
| -0.2 | 0.000 | 0.004 | 0.002 | 0.000 | 0.008 | 0.000 | 59.7 | 0.922 |
| 0.0 | 0.000 | 0.022 | 0.012 | 0.000 | 0.051 | 0.000 | 176 | 2.72 |
| 0.2 | 0.000 | 0.057 | 0.030 | 0.001 | 0.132 | 0.001 | 405 | 6.27 |
| 0.4 | 0.000 | 0.124 | 0.067 | 0.005 | 0.297 | 0.003 | 741 | 11.6 |
| 0.6 | 0.001 | 0.209 | 0.126 | 0.011 | 0.531 | 0.006 | 1030 | 16.1 |
| 0.8 | 0.002 | 0.196 | 0.120 | 0.014 | 0.519 | 0.006 | 1040 | 16.2 |
| 1.0 | 0.002 | 0.112 | 0.060 | 0.010 | 0.302 | 0.004 | 817 | 12.6 |
| 1.2 | 0.001 | 0.073 | 0.034 | 0.009 | 0.196 | 0.003 | 676 | 10.1 |
| 1.4 | 0.002 | 0.112 | 0.047 | 0.019 | 0.305 | 0.005 | 766 | 11.2 |
| 1.6 | 0.003 | 0.183 | 0.052 | 0.034 | 0.446 | 0.008 | 955 | 13.5 |
| 1.8 | 0.002 | 0.216 | 0.037 | 0.040 | 0.473 | 0.011 | 1080 | 14.9 |
| 2.0 | 0.001 | 0.206 | 0.029 | 0.038 | 0.494 | 0.011 | 1160 | 15.6 |
| 2.2 | 0.001 | 0.160 | 0.033 | 0.034 | 0.530 | 0.008 | 1270 | 16.7 |
| 2.4 | 0.002 | 0.152 | 0.034 | 0.033 | 0.626 | 0.008 | 1510 | 19.2 |
| 2.6 | 0.002 | 0.101 | 0.020 | 0.022 | 0.643 | 0.006 | 2270 | 27.6 |
| 2.8 | 0.001 | 0.039 | 0.008 | 0.009 | 1.549 | 0.002 | 4000 | 47.1 |
| 3.0 | 0.002 | 0.029 | 0.007 | 0.008 | 3.365 | 0.002 | 6030 | 70.3 |
| 3.2 | 0.002 | 0.025 | 0.010 | 0.013 | 3.502 | 0.002 | 7030 | 82.1 |
| 3.4 | 0.002 | 0.028 | 0.017 | 0.020 | 3.155 | 0.003 | 7000 | 82.1 |
| 3.6 | 0.002 | 0.061 | 0.024 | 0.026 | 3.232 | 0.005 | 6440 | 76.3 |
| 3.8 | 0.001 | 0.073 | 0.043 | 0.025 | 2.458 | 0.006 | 5400 | 64.8 |
| 4.0 | 0.000 | 0.045 | 0.077 | 0.020 | 1.878 | 0.003 | 4030 | 49.4 |
| 4.2 | 0.000 | 0.026 | 0.064 | 0.013 | 1.145 | 0.002 | 2560 | 32.1 |
| 4.4 | 0.000 | 0.030 | 0.027 | 0.008 | 0.335 | 0.002 | 1330 | 17.1 |
| 4.6 | 0.000 | 0.098 | 0.009 | 0.021 | 0.184 | 0.005 | 738 | 9.7 |
| 4.8 | 0.000 | 0.204 | 0.002 | 0.042 | 0.263 | 0.010 | 711 | 9.37 |
| 5.0 | 0.001 | 0.325 | 0.002 | 0.064 | 0.417 | 0.015 | 870 | 11.4 |
| 5.2 | 0.001 | 0.349 | 0.003 | 0.066 | 0.452 | 0.015 | 914 | 12 |
| 5.4 | 0.002 | 0.259 | 0.005 | 0.045 | 0.330 | 0.010 | 782 | 10.3 |
| 5.6 | 0.002 | 0.184 | 0.008 | 0.027 | 0.219 | 0.007 | 620 | 8.22 |
| 5.8 | 0.003 | 0.199 | 0.013 | 0.025 | 0.225 | 0.007 | 537 | 7.21 |
| 6.0 | 0.003 | 0.180 | 0.014 | 0.019 | 0.203 | 0.006 | 532 | 7.21 |
| 6.2 | 0.002 | 0.172 | 0.018 | 0.013 | 0.203 | 0.004 | 660 | 8.99 |
| 6.4 | 0.001 | 0.319 | 0.044 | 0.011 | 0.392 | 0.005 | 957 | 13.1 |
| 6.6 | 0.001 | 0.552 | 0.084 | 0.013 | 0.689 | 0.007 | 1150 | 15.7 |
| 6.8 | 0.000 | 0.358 | 0.056 | 0.006 | 0.458 | 0.003 | 919 | 12.6 |
| 7.0 | 0.000 | 0.079 | 0.012 | 0.001 | 0.104 | 0.000 | 456 | 6.22 |
| 7.2 | 0.000 | 0.006 | 0.001 | 0.000 | 0.008 | 0.000 | 138 | 1.87 |
| 18.8 | 0.001 | 0.000 | 0.000 | 0.000 | 0.000 | 0.000 | 39.4 | 0.815 |
| 19.0 | 0.038 | 0.000 | 0.000 | 0.003 | 0.001 | 0.001 | 170 | 3.51 |
| 19.2 | 0.306 | 0.000 | 0.005 | 0.024 | 0.009 | 0.009 | 445 | 9.13 |
| 19.4 | 0.719 | 0.000 | 0.018 | 0.047 | 0.034 | 0.018 | 739 | 15.1 |
| 19.6 | 0.785 | 0.000 | 0.031 | 0.033 | 0.059 | 0.013 | 807 | 16.3 |
| 19.8 | 0.461 | 0.000 | 0.023 | 0.012 | 0.044 | 0.004 | 581 | 11.7 |
| 20.0 | 0.086 | 0.000 | 0.005 | 0.002 | 0.009 | 0.001 | 266 | 5.32 |
| 20.2 | 0.004 | 0.000 | 0.000 | 0.000 | 0.000 | 0.000 | 74 | 1.48 |

The peaks at 1.5 keV are below. A peak's place in LAK is the energy that has the same share of the electrons above it.

| Phase | Binding energy (eV) | In LAK (eV) | Height (b/eV per atom) | Made of |
| --- | --- | --- | --- | --- |
| Ag2O | 3.3 ± 0.1 | 3.4 | 7100 | Ag d 100% |
| Ag2O | 6.6 ± 0.1 | 6.5 | 1150 | Ag d 93% |
| Ag2O | 19.5 ± 0.4 | 19.9 | 813 | O s 84%, Ag d 10% |

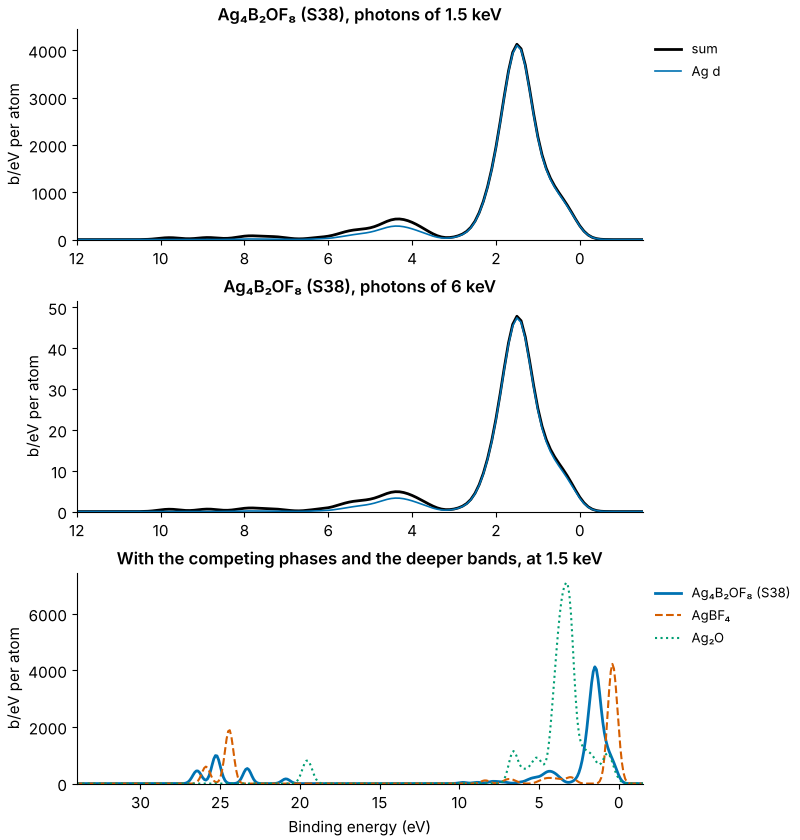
The valence photoemission of Ag4B2OF8 (S38) in r²SCAN without spin–orbit coupling, by orbital at two photon energies, and beside its competing phases. Each crystal's energies are counted from its own valence top, or Fermi level if it has no gap, and lines are drawn 0.6 eV wide. The first two panels are scaled to the upper band, so a deeper peak may run off them.

## Wall times

Each is the whole time from the start to the converged result. Like runs can differ several times over from one machine to another.

```
VASP, r²SCAN, valence states, Ag4B2OF8 (S38), 30 atoms, 500 eV, 5×5×3 k-points: 13.2 min on 16 virtual CPU cores (AMD EPYC)
VASP, LAK, valence states, Ag4B2OF8 (S38), 30 atoms, 500 eV, 5×5×3 k-points: 10.5 min on 16 virtual CPU cores (AMD EPYC)
VASP, r²SCAN, valence states, AgBF4, 24 atoms, 500 eV, 5×4×4 k-points: 3.9 min on 16 virtual CPU cores (Intel(R) Xeon(R) Processor @ 2.80GHz)
VASP, LAK, valence states, AgBF4, 24 atoms, 500 eV, 5×4×4 k-points: 3.8 min on 16 virtual CPU cores (AMD EPYC)
VASP, r²SCAN, valence states, Ag2O, 6 atoms, 500 eV, 6×6×6 k-points: 2.5 min on 16 virtual CPU cores (Intel(R) Xeon(R) Processor @ 2.80GHz)
VASP, LAK, valence states, Ag2O, 6 atoms, 500 eV, 6×6×6 k-points: 0.95 min on 16 virtual CPU cores (AMD EPYC)
```
